# Photoelasticity: Y2V4Cu3O16, polymorph S4

The nominal charges in Y2V4Cu3O16 are Y +3, V +5, Cu +2 and O -2.

The modes are from r²SCAN+rVV10 with a Hubbard U of 3.47 eV on Cu, and the response to a field from HSE06, in our DFT code. The log of the vibrations tells of the spins and the U.

A strain changes the refractive indices. The photoelastic tensor p is the slope of the inverse of ε∞ against the strain.

The relaxed cell was strained in each of the six ways, in both senses, with the atoms held at their fractional places. The stress in GPa, positive in tension, and the forces in eV/Å are from r²SCAN+rVV10 with a Hubbard U of 3.47 eV on Cu on a mesh of 7×6×4 k-points. ε∞ is from HSE06 on a mesh of 3×3×2. Shears are engineering strains, and tensors are listed as xx, yy, zz, yz, xz and xy. Our DFT code returned:

```
strain xx +1%
stress 3.0303 1.2672 1.5125 0.0754 0.0639 -0.0978
ε∞ 4.521023 4.322504 4.644272 -0.003475 0.097054 0.038677
O1 0.18012 -0.09974 0.01943
O2 -0.01739 0.02298 0.01961
O3 -0.08887 0.00335 0.08983
O4 0.18641 0.08511 0.12526
O5 -0.11620 -0.02167 0.03102
O6 0.04731 -0.04139 -0.01692
O7 -0.13489 0.15155 -0.01635
O8 -0.14611 -0.08473 -0.11802
O9 0.05812 -0.00553 -0.08545
O10 -0.19215 -0.08546 -0.11117
O11 0.09215 0.01930 -0.04605
O12 0.10266 0.05250 0.08056
O13 0.05935 0.05729 -0.04802
O14 -0.05448 -0.05117 0.03856
O15 -0.26797 0.16158 -0.01959
O16 0.11414 -0.12673 -0.00685
V1 0.14317 -0.18099 0.03108
V2 -0.01146 0.16370 0.02060
V3 0.02908 0.14419 0.12441
V4 0.00225 -0.18197 -0.09664
Cu1 0.03301 0.01694 0.02009
Cu2 -0.01686 -0.00312 -0.00318
Cu3 -0.00008 0.00203 -0.02264
Y1 -0.00008 0.01867 0.00562
Y2 -0.00126 -0.01673 -0.01520

strain xx -1%
stress -3.1790 -1.3607 -1.6158 -0.0820 -0.0688 0.1092
ε∞ 4.478041 4.346834 4.664668 -0.001766 0.087988 0.037753
O1 -0.19619 0.11388 -0.02135
O2 0.02237 -0.02599 -0.02209
O3 0.08840 -0.00528 -0.09334
O4 -0.20012 -0.09142 -0.13752
O5 0.11800 0.02267 -0.03537
O6 -0.05104 0.04644 0.01794
O7 0.14318 -0.16385 0.01879
O8 0.15228 0.08891 0.12924
O9 -0.05686 0.00737 0.09039
O10 0.20599 0.09224 0.12244
O11 -0.09060 -0.01887 0.04992
O12 -0.10861 -0.05759 -0.09039
O13 -0.05766 -0.06150 0.04963
O14 0.05322 0.05410 -0.03966
O15 0.28804 -0.17701 0.02436
O16 -0.12306 0.13712 0.00187
V1 -0.15710 0.19743 -0.03483
V2 0.01926 -0.17771 -0.02055
V3 -0.03396 -0.15676 -0.13328
V4 0.00079 0.19702 0.10515
Cu1 -0.03163 -0.01877 -0.02251
Cu2 0.01756 0.00296 0.00300
Cu3 -0.00216 -0.00343 0.02734
Y1 -0.00149 -0.01840 -0.00474
Y2 0.00139 0.01643 0.01557

strain yy +1%
stress 1.2688 2.8949 1.2182 -0.1545 -0.0220 0.0092
ε∞ 4.485357 4.345261 4.648993 0.002029 0.091518 0.039192
O1 0.08418 -0.04568 -0.01078
O2 0.11455 0.18235 -0.10883
O3 -0.00398 0.04431 0.04835
O4 0.04674 0.05199 0.05521
O5 -0.02111 0.04349 0.08418
O6 -0.06196 -0.25499 0.10089
O7 -0.08722 0.12565 -0.02096
O8 -0.05525 -0.09060 -0.07353
O9 -0.00317 -0.04334 -0.04333
O10 -0.03832 -0.05238 -0.05175
O11 0.00161 -0.04540 -0.07003
O12 0.04204 0.04860 0.08216
O13 0.10411 0.14354 -0.07072
O14 -0.10936 -0.16540 0.07200
O15 -0.10590 0.11832 0.02314
O16 0.08813 -0.11082 0.00902
V1 0.14900 0.13630 -0.13759
V2 -0.14666 -0.14232 0.12191
V3 -0.17319 -0.04124 0.06168
V4 0.19094 0.04038 -0.07756
Cu1 0.03765 -0.00684 0.01871
Cu2 -0.00748 0.01631 0.00816
Cu3 -0.03016 0.04712 -0.01883
Y1 0.00647 -0.01500 0.01548
Y2 -0.02165 0.01563 -0.01700

strain yy -1%
stress -1.3591 -3.0905 -1.2927 0.1864 0.0281 -0.0105
ε∞ 4.513531 4.323967 4.659343 -0.007555 0.093584 0.037099
O1 -0.08972 0.04485 0.00727
O2 -0.12915 -0.19793 0.12248
O3 0.00422 -0.04632 -0.05059
O4 -0.04613 -0.05174 -0.05720
O5 0.02098 -0.04499 -0.09134
O6 0.07209 0.27151 -0.11427
O7 0.09793 -0.13048 0.02654
O8 0.06004 0.09365 0.08083
O9 0.00250 0.04536 0.04776
O10 0.03625 0.05163 0.05308
O11 -0.00194 0.04704 0.07575
O12 -0.04395 -0.04880 -0.08981
O13 -0.11673 -0.14601 0.08016
O14 0.12265 0.16972 -0.08123
O15 0.11505 -0.12380 -0.02044
O16 -0.09809 0.11609 -0.01528
V1 -0.16195 -0.15335 0.14754
V2 0.15847 0.15979 -0.13352
V3 0.18848 0.04583 -0.06740
V4 -0.20656 -0.04663 0.08472
Cu1 -0.03918 0.01314 -0.01916
Cu2 0.00716 -0.01615 -0.00829
Cu3 0.03050 -0.05214 0.02091
Y1 -0.00934 0.01885 -0.01723
Y2 0.02643 -0.01913 0.01871

strain zz +1%
stress 1.5080 1.2211 3.4918 0.2448 0.0461 0.0956
ε∞ 4.490795 4.333539 4.670305 -0.007256 0.090679 0.039019
O1 0.03190 -0.02396 -0.03069
O2 -0.04800 0.05593 0.00178
O3 -0.12725 0.04127 0.21556
O4 0.08951 0.02313 0.07324
O5 -0.15964 0.07004 0.33053
O6 0.03517 -0.07540 -0.00926
O7 -0.02619 0.04086 -0.04970
O8 -0.09153 -0.09598 -0.07850
O9 0.11941 -0.02782 -0.20548
O10 -0.07165 -0.02186 -0.03665
O11 0.11558 -0.04592 -0.25677
O12 0.09120 0.04780 0.11660
O13 0.02054 0.09033 -0.05141
O14 -0.01869 -0.09674 0.04660
O15 -0.05216 0.04751 0.03074
O16 -0.00983 -0.04000 -0.05328
V1 -0.18445 -0.01552 0.09770
V2 0.26301 0.05624 -0.01613
V3 0.13086 -0.15611 -0.28708
V4 -0.16248 0.09786 0.19436
Cu1 0.01168 0.01293 -0.04980
Cu2 0.00961 0.01039 0.00509
Cu3 0.03128 0.00041 0.03061
Y1 -0.02124 -0.01197 -0.00357
Y2 0.02334 0.01651 -0.01447

strain zz -1%
stress -1.6209 -1.2897 -3.7350 -0.2868 -0.0499 -0.1033
ε∞ 4.508278 4.335788 4.638484 0.002012 0.094427 0.037778
O1 -0.03284 0.02823 0.03734
O2 0.05118 -0.06331 -0.00150
O3 0.14357 -0.04373 -0.23281
O4 -0.09627 -0.02695 -0.07500
O5 0.17688 -0.07958 -0.36283
O6 -0.03506 0.08429 0.00772
O7 0.02654 -0.04235 0.05338
O8 0.09567 0.10351 0.07416
O9 -0.13651 0.02928 0.22630
O10 0.07697 0.02595 0.03625
O11 -0.13383 0.04949 0.28356
O12 -0.10342 -0.05773 -0.11632
O13 -0.02293 -0.09714 0.05513
O14 0.01990 0.10225 -0.04909
O15 0.05367 -0.05055 -0.03516
O16 0.01430 0.04163 0.05978
V1 0.20247 0.01669 -0.11450
V2 -0.28477 -0.05935 0.02711
V3 -0.14434 0.16950 0.31894
V4 0.17882 -0.10455 -0.22143
Cu1 -0.00854 -0.01322 0.05297
Cu2 -0.01114 -0.01078 -0.00422
Cu3 -0.02924 0.00302 -0.03776
Y1 0.02056 0.01375 0.00205
Y2 -0.02163 -0.01838 0.01590

strain yz +2%
stress 0.1237 -0.3902 0.4913 1.7968 0.1776 0.0302
ε∞ 4.496959 4.343973 4.646950 0.024622 0.091679 0.044092
O1 -0.04564 -0.01016 -0.01784
O2 -0.05482 -0.19698 0.08702
O3 -0.05708 0.03966 0.03812
O4 0.05479 0.05881 0.02365
O5 -0.13392 0.08117 0.09740
O6 0.07664 0.17211 -0.11094
O7 0.06491 -0.00163 0.02569
O8 -0.13790 -0.14336 -0.17388
O9 0.07089 -0.03690 -0.02550
O10 -0.07049 -0.05408 -0.03855
O11 0.09700 -0.03840 -0.02800
O12 0.07983 0.11872 0.07995
O13 -0.12669 -0.17608 0.13658
O14 0.11834 0.18458 -0.13311
O15 0.04287 0.04261 0.05878
O16 -0.04685 0.01440 -0.00025
V1 -0.32827 -0.24858 0.00273
V2 0.36055 0.29454 0.11718
V3 0.32028 0.18292 -0.31689
V4 -0.28033 -0.24681 0.19495
Cu1 0.00416 0.01864 -0.03113
Cu2 -0.00338 0.00702 0.02711
Cu3 -0.00329 -0.06438 -0.03640
Y1 -0.04357 0.05259 0.03882
Y2 0.04197 -0.05045 -0.01551

strain yz -2%
stress -0.1911 0.2907 -0.5707 -1.7867 -0.1791 -0.0474
ε∞ 4.503046 4.326608 4.663641 -0.029941 0.093271 0.031909
O1 0.04428 0.01078 0.02198
O2 0.04816 0.18269 -0.08191
O3 0.06052 -0.03543 -0.03834
O4 -0.05785 -0.05622 -0.02723
O5 0.14014 -0.08116 -0.10956
O6 -0.06812 -0.15500 0.10339
O7 -0.06327 0.00000 -0.02605
O8 0.15255 0.14895 0.19299
O9 -0.07520 0.03167 0.02668
O10 0.07259 0.05342 0.04080
O11 -0.10151 0.03657 0.03105
O12 -0.09137 -0.12600 -0.09438
O13 0.11509 0.15842 -0.12547
O14 -0.10728 -0.16888 0.12500
O15 -0.03767 -0.04773 -0.06239
O16 0.04481 -0.01210 -0.00057
V1 0.33057 0.24042 0.00896
V2 -0.36846 -0.28599 -0.13304
V3 -0.31534 -0.17003 0.31470
V4 0.27402 0.23459 -0.18611
Cu1 -0.00460 -0.02002 0.03111
Cu2 0.00215 -0.00691 -0.02839
Cu3 0.00202 0.07116 0.03922
Y1 0.05171 -0.05500 -0.03555
Y2 -0.04795 0.05178 0.01308

strain xz +2%
stress 0.0461 -0.0891 0.0025 0.1702 2.4188 -0.0186
ε∞ 4.498284 4.332844 4.663420 -0.004448 0.118454 0.034453
O1 0.04860 -0.07100 0.00294
O2 0.04175 -0.09221 -0.05322
O3 0.11359 -0.07078 -0.26766
O4 0.19120 0.12523 0.17215
O5 0.03848 -0.11899 -0.23276
O6 -0.03402 0.11000 0.05113
O7 -0.03214 0.10875 0.03923
O8 -0.19596 -0.15151 -0.16696
O9 -0.08931 0.08219 0.22971
O10 -0.19025 -0.12722 -0.15935
O11 -0.01895 0.12091 0.21271
O12 0.14923 0.09405 0.15442
O13 -0.06770 -0.18775 0.04676
O14 0.06104 0.17438 -0.02546
O15 -0.07729 0.09248 -0.02273
O16 0.00939 -0.07802 -0.12455
V1 0.07379 -0.40895 -0.35705
V2 0.03965 0.43294 0.55689
V3 0.25592 0.46515 0.31124
V4 -0.21778 -0.44633 -0.35235
Cu1 0.01111 0.02877 -0.01772
Cu2 0.00814 -0.00402 0.00378
Cu3 -0.09373 -0.07086 -0.00863
Y1 -0.01281 0.12187 0.02652
Y2 -0.01198 -0.12910 -0.01903

strain xz -2%
stress -0.2186 0.0103 -0.1902 -0.1865 -2.4264 -0.0041
ε∞ 4.502556 4.337564 4.647316 -0.001155 0.066333 0.041956
O1 -0.04886 0.07392 0.00285
O2 -0.03001 0.08152 0.04477
O3 -0.10080 0.06241 0.24292
O4 -0.21817 -0.13969 -0.18841
O5 -0.02926 0.11970 0.22405
O6 0.02444 -0.09644 -0.04533
O7 0.02606 -0.11187 -0.04367
O8 0.21688 0.16761 0.18575
O9 0.07858 -0.07499 -0.20630
O10 0.21360 0.14148 0.17389
O11 0.00610 -0.12194 -0.20194
O12 -0.16704 -0.10698 -0.17421
O13 0.07242 0.17481 -0.04826
O14 -0.06532 -0.16233 0.02832
O15 0.07979 -0.09596 0.01716
O16 -0.00680 0.08065 0.13248
V1 -0.05420 0.41454 0.35282
V2 -0.07063 -0.44283 -0.55865
V3 -0.27801 -0.46397 -0.32242
V4 0.24800 0.44744 0.36312
Cu1 -0.01317 -0.02929 0.01523
Cu2 -0.00854 0.00354 -0.00135
Cu3 0.10073 0.07158 0.01306
Y1 0.00686 -0.12345 -0.02476
Y2 0.01734 0.13052 0.01890

strain xy +2%
stress -0.2943 -0.0537 0.1586 0.0333 -0.0166 2.0745
ε∞ 4.501129 4.332003 4.655354 0.000949 0.086252 0.048770
O1 -0.20715 0.16304 -0.03275
O2 -0.01111 0.17178 -0.03314
O3 -0.02614 0.04211 0.00648
O4 0.11126 0.02134 0.11042
O5 -0.04102 -0.03121 -0.07748
O6 -0.03432 -0.10162 0.06796
O7 0.24315 -0.24362 0.09341
O8 -0.12021 -0.07902 -0.12527
O9 0.01208 -0.03994 0.00207
O10 -0.13320 -0.00801 -0.11898
O11 0.03498 -0.00456 0.01966
O12 0.06975 0.01785 0.08592
O13 0.05066 0.16824 -0.09456
O14 -0.04310 -0.18240 0.07401
O15 0.31995 -0.26841 0.03206
O16 -0.22273 0.23771 -0.08592
V1 -0.39276 0.37447 -0.27889
V2 0.37684 -0.32364 0.28110
V3 0.30975 -0.42809 0.33072
V4 -0.36058 0.46144 -0.24043
Cu1 -0.00500 0.05444 -0.07851
Cu2 0.00879 -0.01222 -0.02223
Cu3 0.05002 0.03981 0.07973
Y1 0.02005 -0.05991 -0.08553
Y2 -0.00999 0.03041 0.09014

strain xy -2%
stress 0.1204 -0.0928 -0.2393 -0.0445 -0.0012 -2.0414
ε∞ 4.498492 4.337781 4.653407 -0.006515 0.098395 0.027629
O1 0.17867 -0.14675 0.02623
O2 0.00334 -0.17786 0.03917
O3 0.02468 -0.04764 -0.00908
O4 -0.11606 -0.02155 -0.11575
O5 0.04664 0.02937 0.06998
O6 0.04076 0.11649 -0.07511
O7 -0.21429 0.21697 -0.08277
O8 0.13064 0.08733 0.13959
O9 -0.01005 0.04599 0.00227
O10 0.13674 0.00724 0.12321
O11 -0.03514 0.01046 -0.01485
O12 -0.07626 -0.01975 -0.09949
O13 -0.06308 -0.18179 0.10400
O14 0.05462 0.19526 -0.08146
O15 -0.28558 0.24674 -0.02599
O16 0.19419 -0.21118 0.07453
V1 0.36433 -0.35892 0.28385
V2 -0.35022 0.30658 -0.28901
V3 -0.27996 0.41069 -0.33628
V4 0.32915 -0.44382 0.24801
Cu1 -0.00084 -0.06539 0.07726
Cu2 -0.00891 0.01116 0.02237
Cu3 -0.05301 -0.04030 -0.07745
Y1 -0.01328 0.05646 0.07979
Y2 0.00292 -0.02581 -0.08303
```

For the strain xx, ε∞ xx has the slope (4.521023 − 4.478041)/0.02 = 2.1491. The slope of the inverse is −ε∞⁻¹ (slope) ε∞⁻¹. Here and for the indices, ε∞ is the unstrained one of the permittivity's run, from a mesh of 3×3×2, whose xx, yy, zz, yz, xz and xy are 4.4988, 4.3340, 4.6536, -0.0027, 0.0924, 0.0382. With the light's pairs xx, yy, zz, yz, xz and xy as rows and the strains as columns, and averaged over the symmetry, p with the atoms held is:

```
-0.105   0.070   0.043   0.008   0.008  -0.003
 0.065  -0.057   0.006  -0.023   0.006   0.008
 0.048   0.024  -0.074   0.019  -0.016  -0.003
 0.005  -0.024   0.023  -0.067   0.004  -0.009
-0.021   0.003   0.009   0.002  -0.062   0.015
-0.002  -0.005  -0.004  -0.014   0.009  -0.027
```

The strain's forces shift the atoms by the inverse of the force constants times those forces, and the Raman tensors turn the shifts into a further change of ε∞, 4π/V times their product. That adds:

```
 0.186   0.103   0.103   0.009   0.016  -0.022
 0.104   0.161   0.099   0.019  -0.004   0.005
 0.071   0.077   0.106   0.017  -0.018   0.003
 0.009   0.036   0.034   0.018   0.004  -0.002
 0.002  -0.023  -0.009   0.008   0.023   0.000
-0.027  -0.029   0.001  -0.003   0.007   0.040
```

So the whole tensor is:

```
 0.081   0.172   0.146   0.017   0.024  -0.026
 0.168   0.105   0.106  -0.004   0.002   0.013
 0.119   0.101   0.032   0.037  -0.034   0.000
 0.013   0.012   0.057  -0.049   0.008  -0.010
-0.018  -0.019   0.000   0.010  -0.039   0.015
-0.029  -0.034  -0.003  -0.017   0.017   0.013
```

The strain xx was repeated from a mesh of 5×4×3, which returned these values of ε∞ for its two senses:

```
4.543605 4.331781 4.651833 -0.006008 0.094710 0.041235
4.502033 4.356232 4.672244 -0.004315 0.085498 0.040437
```

Its largest entry is p₁₂ = 0.172. The tests of the frequencies move the ions' part by up to 0.0015, and an error of 1% in every Raman tensor, half of the largest change that the finer mesh made in a tensor's square, by up to 0.0026. That repeat moves its column by up to 0.0035. In quadrature, and rounded up, that is ±0.005. The cutoff and the size of the strains weren't tested.

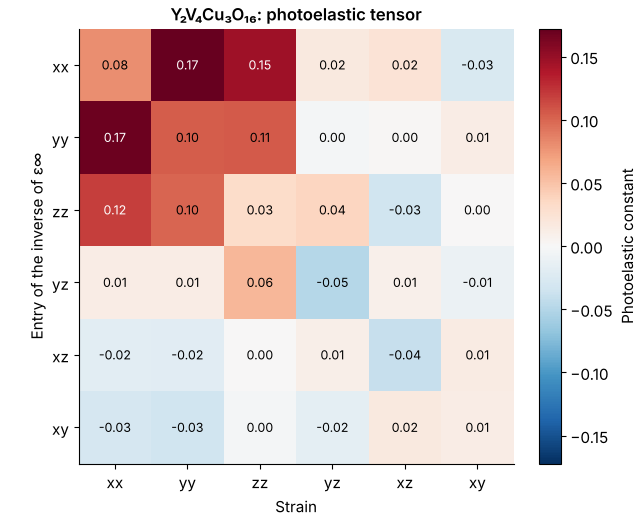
The photoelastic constants of polymorph S4 of Y2V4Cu3O16, with the atoms free: the change of each entry of the inverse of ε∞ for each strain.

The same stresses and forces give the elastic constants in GPa, with the atoms free:

```
198.7   77.6  103.7    2.9  -14.7    5.0
 77.6  195.0   95.8   -2.1    6.3    0.9
103.7   95.8  240.1    6.2   20.6   -3.7
  2.9   -2.1    6.2   48.6    1.5    6.1
-14.7    6.3   20.6    1.5   60.4   -1.9
  5.0    0.9   -3.7    6.1   -1.9   46.2
```

Their inverse gives the strains for a pressure of 1 GPa as -0.2932, -0.3152, -0.1658, 0.0214, 0.0181, 0.0225%. Through p, ε∞ then changes by 0.02045, 0.01864 and 0.01548 along x, y and z, and over 2n that is 0.00482, 0.00448 and 0.00359 in the index for each GPa.

Sound bends light in proportion to n⁶p²/ρv³. The density ρ is 4738 kg/m³, and the speed v of a compression along each axis, taken as √(C/ρ) with that axis's own constant, is 6476, 6415 and 7119 m/s. With the light's polarisation as rows and the sound's direction as columns, the figures in 10⁻¹⁵ s³/kg are:

```
0.46  2.16  1.13
1.79  0.71  0.53
1.12  0.82  0.06
```

That leaves out the coupling to shear waves along an axis of low symmetry.

The error bars are numerical, and rounded up. They leave out the functional's own error, which is usually the larger, and all effects of temperature.

These are this log's own runs. The modes and the unstrained crystal's tensors are from those of the earlier logs, whose wall times name their builds.

```
Our DFT code, r²SCAN+rVV10+U with spin, the stress and forces of a strained cell: 25 atoms (P1 at rest), 7×6×4 k-points, 500 eV, 42 s (median of 12 runs) on one NVIDIA H100 GPU
Our DFT code, HSE06 with spin, ε∞ of a strained cell: 25 atoms (P1 at rest), 3×3×2 k-points, 500 eV, 113 s (median of 12 runs) on one NVIDIA H100 GPU
Our DFT code, HSE06 with spin, ε∞ of a strained cell, from a finer mesh: 25 atoms (P1 at rest), 5×4×3 k-points, 500 eV, 5.6 min (median of 2 runs) on one NVIDIA H100 GPU
```
